# The melt: density, structure, diffusion and viscosity: LuGa2W3, polymorph S1

LuGa2W3 is treated as an alloy, with no charges.

Classical molecular dynamics of the melt in a learned interatomic potential, with diffusion from mean squared displacements and viscosity from the Green–Kubo relation. A melt has no memory of a polymorph, so this holds for the composition. The box holds 216 atoms for 82 ps, so the melt cannot part into two liquids or lose a gas as a real one might, and diffusion in so small a box is somewhat too slow. The nuclei are classical, and the potential has no explicit electrons.

A box of 216 atoms was melted at 3224 K and drawn out into a cube. Copies were run at 1.05, 1.2 and 1.35 times 2360 K, from which a slab of polymorph S1 showed signs of melting beside its melt in the runs on the crystal. The melting point may lie well below that. Each settled for 12 ps and was measured for 20 ps at zero pressure, and then ran for 50 ps at its mean volume with a weak thermostat. The time step was 3 fs.

A run is left out if it swelled to over 2.5 times the volume of the crystal at rest, as when something boils off, or if its volume drifted steadily by over 6% from the first three tenths of the measured stretch to the last three. So is any run hotter than one that swelled.

| T (K) | Volume over the crystal's | Drift (%) | Kept |
| --- | --- | --- | --- |
| 2480 | 1.17 ± 0.01 | 1.3 | yes |
| 2830 | 1.20 ± 0.01 | -0.5 | yes |
| 3190 | 1.22 ± 0.01 | -0.1 | yes |

## Density and heat capacity

The enthalpy is measured from the crystal at rest, whose volume is 17.26 Å³ per atom. Errors are from five blocks, and are doubled, since a melt's blocks are correlated. The density is 1.66054 × 144.322/V, where 144.322 is the mean atomic mass.

| T set (K) | T found (K) | Enthalpy (meV/atom) | V (Å³/atom) | Density (g/cm³) |
| --- | --- | --- | --- | --- |
| 2480 | 2481 | 1067.7 ± 13.5 | 20.23 ± 0.12 | 11.849 ± 0.069 |
| 2830 | 2813 | 1179.6 ± 14.1 | 20.67 ± 0.06 | 11.593 ± 0.033 |
| 3190 | 3166 | 1331.8 ± 30.4 | 21.01 ± 0.15 | 11.406 ± 0.082 |

A melt that is still settling, or boiling, shows a drift. These are successive tenths of each measured stretch, as the enthalpy and V.

| Tenth | 2480 K | 2830 K | 3190 K |
| --- | --- | --- | --- |
| 1 | 1061.6, 20.17 | 1218.3, 20.82 | 1344.1, 21.13 |
| 2 | 1067.5, 20.06 | 1194.9, 20.71 | 1380.2, 21.26 |
| 3 | 1085.6, 20.21 | 1170.4, 20.70 | 1319.7, 20.89 |
| 4 | 1062.3, 20.03 | 1164.7, 20.73 | 1280.0, 20.65 |
| 5 | 1068.9, 20.21 | 1168.4, 20.55 | 1303.7, 20.99 |
| 6 | 1030.8, 20.11 | 1171.4, 20.65 | 1304.4, 20.88 |
| 7 | 1085.1, 20.26 | 1193.2, 20.63 | 1328.3, 21.09 |
| 8 | 1094.4, 20.45 | 1166.0, 20.64 | 1310.6, 20.95 |
| 9 | 1064.7, 20.33 | 1175.5, 20.58 | 1356.7, 21.11 |
| 10 | 1055.6, 20.43 | 1173.5, 20.71 | 1390.8, 21.19 |

A straight line's slope is Σ (T − T̄) y / Σ (T − T̄)², with the temperatures found, and its error is from the points' errors or their scatter, whichever is larger. With y = ln V the expansion is 13.04/234686 = 56 ± 14 × 10⁻⁶/K, and with y the enthalpy the heat capacity is 90621/234686 = 0.3861 meV/K per atom, or 4.48 ± 0.57 k.

## Structure

g(r) is the density of one element's atoms at a distance r from another's, over their mean density. It was gathered in steps of 0.05 Å, and is printed in steps of 0.1 Å from the first that isn't empty.

At 2480 K:

| r (Å) | Ga–Ga | Ga–Lu | Ga–W | Lu–Lu | Lu–W | W–W |
| --- | --- | --- | --- | --- | --- | --- |
| 2.05 | 0.03 | 0 | 0 | 0 | 0 | 0 |
| 2.15 | 0.14 | 0 | 0 | 0 | 0 | 0.01 |
| 2.25 | 0.50 | 0 | 0.06 | 0 | 0 | 0.13 |
| 2.35 | 1.06 | 0.08 | 0.31 | 0 | 0 | 0.61 |
| 2.45 | 1.60 | 0.31 | 0.82 | 0 | 0.02 | 1.78 |
| 2.55 | 1.96 | 0.94 | 1.37 | 0.01 | 0.08 | 3.16 |
| 2.65 | 1.90 | 1.96 | 1.73 | 0.06 | 0.23 | 4.21 |
| 2.75 | 1.87 | 2.85 | 1.72 | 0.12 | 0.51 | 4.57 |
| 2.85 | 1.77 | 3.37 | 1.53 | 0.27 | 0.76 | 4.31 |
| 2.95 | 1.69 | 3.73 | 1.28 | 0.58 | 1.04 | 3.68 |
| 3.05 | 1.42 | 3.51 | 0.99 | 1.00 | 1.12 | 3.02 |
| 3.15 | 1.35 | 3.20 | 0.81 | 1.41 | 1.19 | 2.40 |
| 3.25 | 1.20 | 2.58 | 0.61 | 1.74 | 1.17 | 1.76 |
| 3.35 | 1.06 | 2.24 | 0.54 | 1.99 | 1.05 | 1.35 |
| 3.45 | 1.01 | 1.81 | 0.44 | 2.16 | 0.91 | 0.96 |
| 3.55 | 0.95 | 1.51 | 0.37 | 2.24 | 0.77 | 0.74 |
| 3.65 | 0.91 | 1.27 | 0.36 | 2.20 | 0.68 | 0.58 |
| 3.75 | 0.87 | 1.04 | 0.34 | 1.93 | 0.56 | 0.49 |
| 3.85 | 0.98 | 0.88 | 0.36 | 1.85 | 0.49 | 0.46 |
| 3.95 | 0.92 | 0.81 | 0.40 | 1.65 | 0.42 | 0.47 |
| 4.05 | 0.94 | 0.73 | 0.45 | 1.47 | 0.41 | 0.56 |
| 4.15 | 0.98 | 0.72 | 0.53 | 1.33 | 0.37 | 0.71 |
| 4.25 | 0.96 | 0.73 | 0.58 | 1.26 | 0.34 | 0.91 |
| 4.35 | 1.04 | 0.71 | 0.68 | 1.14 | 0.36 | 1.11 |
| 4.45 | 1.07 | 0.73 | 0.76 | 1.10 | 0.41 | 1.31 |
| 4.55 | 1.12 | 0.79 | 0.85 | 1.02 | 0.45 | 1.56 |
| 4.65 | 1.17 | 0.82 | 0.92 | 0.95 | 0.50 | 1.70 |
| 4.75 | 1.19 | 0.91 | 0.98 | 0.91 | 0.60 | 1.79 |
| 4.85 | 1.17 | 0.98 | 0.99 | 0.86 | 0.74 | 1.73 |
| 4.95 | 1.18 | 1.05 | 1.00 | 0.88 | 0.80 | 1.70 |
| 5.05 | 1.18 | 1.09 | 1.00 | 1.05 | 0.90 | 1.64 |
| 5.15 | 1.19 | 1.17 | 1.03 | 0.99 | 0.97 | 1.59 |
| 5.25 | 1.18 | 1.21 | 1.00 | 1.06 | 1.02 | 1.56 |
| 5.35 | 1.21 | 1.24 | 1.02 | 1.21 | 1.09 | 1.49 |
| 5.45 | 1.17 | 1.21 | 0.97 | 1.29 | 1.07 | 1.41 |
| 5.55 | 1.19 | 1.19 | 0.96 | 1.38 | 1.06 | 1.33 |
| 5.65 | 1.18 | 1.23 | 0.93 | 1.33 | 1.03 | 1.28 |
| 5.75 | 1.17 | 1.19 | 0.91 | 1.39 | 1.01 | 1.19 |
| 5.85 | 1.13 | 1.17 | 0.87 | 1.29 | 0.95 | 1.10 |
| 5.95 | 1.11 | 1.17 | 0.83 | 1.29 | 0.93 | 0.99 |

At 2830 K:

| r (Å) | Ga–Ga | Ga–Lu | Ga–W | Lu–Lu | Lu–W | W–W |
| --- | --- | --- | --- | --- | --- | --- |
| 1.95 | 0.01 | 0 | 0 | 0 | 0 | 0 |
| 2.05 | 0.03 | 0 | 0 | 0 | 0 | 0 |
| 2.15 | 0.20 | 0 | 0.01 | 0 | 0 | 0.02 |
| 2.25 | 0.49 | 0.01 | 0.10 | 0 | 0 | 0.16 |
| 2.35 | 0.97 | 0.08 | 0.42 | 0 | 0 | 0.83 |
| 2.45 | 1.52 | 0.34 | 0.89 | 0.01 | 0.04 | 1.99 |
| 2.55 | 1.85 | 0.97 | 1.38 | 0.01 | 0.14 | 3.18 |
| 2.65 | 1.89 | 1.86 | 1.73 | 0.09 | 0.34 | 3.95 |
| 2.75 | 1.91 | 2.71 | 1.74 | 0.19 | 0.59 | 4.14 |
| 2.85 | 1.74 | 3.10 | 1.59 | 0.35 | 0.97 | 3.81 |
| 2.95 | 1.56 | 3.43 | 1.31 | 0.54 | 1.16 | 3.40 |
| 3.05 | 1.45 | 3.24 | 1.03 | 0.99 | 1.27 | 2.74 |
| 3.15 | 1.26 | 2.83 | 0.87 | 1.35 | 1.33 | 2.19 |
| 3.25 | 1.11 | 2.42 | 0.71 | 1.67 | 1.21 | 1.70 |
| 3.35 | 1.09 | 2.11 | 0.60 | 1.93 | 1.06 | 1.32 |
| 3.45 | 0.97 | 1.80 | 0.49 | 1.96 | 0.94 | 1.03 |
| 3.55 | 0.96 | 1.48 | 0.46 | 1.95 | 0.81 | 0.83 |
| 3.65 | 0.94 | 1.31 | 0.43 | 1.97 | 0.71 | 0.68 |
| 3.75 | 0.88 | 1.07 | 0.42 | 1.88 | 0.66 | 0.61 |
| 3.85 | 0.83 | 0.95 | 0.41 | 1.56 | 0.52 | 0.56 |
| 3.95 | 0.91 | 0.85 | 0.46 | 1.59 | 0.48 | 0.59 |
| 4.05 | 0.96 | 0.79 | 0.49 | 1.43 | 0.46 | 0.61 |
| 4.15 | 0.97 | 0.79 | 0.54 | 1.32 | 0.42 | 0.77 |
| 4.25 | 0.96 | 0.76 | 0.63 | 1.25 | 0.40 | 0.88 |
| 4.35 | 1.02 | 0.72 | 0.70 | 1.06 | 0.42 | 1.08 |
| 4.45 | 1.04 | 0.77 | 0.77 | 0.95 | 0.43 | 1.24 |
| 4.55 | 1.03 | 0.77 | 0.86 | 0.98 | 0.51 | 1.41 |
| 4.65 | 1.11 | 0.84 | 0.90 | 0.89 | 0.59 | 1.52 |
| 4.75 | 1.10 | 0.88 | 0.97 | 0.89 | 0.66 | 1.58 |
| 4.85 | 1.16 | 1.00 | 1.01 | 0.91 | 0.75 | 1.59 |
| 4.95 | 1.16 | 1.02 | 1.03 | 0.92 | 0.81 | 1.63 |
| 5.05 | 1.17 | 1.10 | 1.03 | 0.98 | 0.90 | 1.61 |
| 5.15 | 1.16 | 1.14 | 1.06 | 1.04 | 0.97 | 1.56 |
| 5.25 | 1.17 | 1.16 | 1.03 | 1.15 | 1.04 | 1.51 |
| 5.35 | 1.17 | 1.19 | 1.02 | 1.15 | 1.05 | 1.45 |
| 5.45 | 1.20 | 1.18 | 1.01 | 1.29 | 1.05 | 1.40 |
| 5.55 | 1.16 | 1.18 | 0.96 | 1.28 | 1.08 | 1.33 |
| 5.65 | 1.16 | 1.18 | 0.95 | 1.27 | 1.03 | 1.23 |
| 5.75 | 1.12 | 1.19 | 0.91 | 1.28 | 1.03 | 1.17 |
| 5.85 | 1.09 | 1.14 | 0.88 | 1.28 | 1.00 | 1.07 |
| 5.95 | 1.08 | 1.10 | 0.86 | 1.36 | 0.95 | 1.02 |

At 3190 K:

| r (Å) | Ga–Ga | Ga–Lu | Ga–W | Lu–Lu | Lu–W | W–W |
| --- | --- | --- | --- | --- | --- | --- |
| 2.05 | 0.06 | 0 | 0 | 0 | 0 | 0 |
| 2.15 | 0.26 | 0 | 0.02 | 0 | 0 | 0.03 |
| 2.25 | 0.74 | 0.04 | 0.11 | 0 | 0 | 0.23 |
| 2.35 | 1.15 | 0.13 | 0.42 | 0 | 0.01 | 1.01 |
| 2.45 | 1.58 | 0.37 | 0.86 | 0.01 | 0.05 | 2.18 |
| 2.55 | 1.86 | 1.11 | 1.34 | 0.02 | 0.14 | 3.35 |
| 2.65 | 1.92 | 1.87 | 1.54 | 0.06 | 0.32 | 4.04 |
| 2.75 | 1.99 | 2.49 | 1.52 | 0.21 | 0.60 | 4.08 |
| 2.85 | 1.71 | 3.18 | 1.39 | 0.47 | 0.88 | 3.71 |
| 2.95 | 1.64 | 3.22 | 1.17 | 0.73 | 1.03 | 3.38 |
| 3.05 | 1.46 | 2.97 | 0.94 | 1.00 | 1.18 | 2.83 |
| 3.15 | 1.31 | 2.77 | 0.81 | 1.43 | 1.07 | 2.29 |
| 3.25 | 1.18 | 2.49 | 0.66 | 1.73 | 1.11 | 1.84 |
| 3.35 | 1.06 | 2.03 | 0.58 | 1.94 | 0.97 | 1.42 |
| 3.45 | 1.04 | 1.79 | 0.51 | 2.03 | 0.89 | 1.11 |
| 3.55 | 0.99 | 1.54 | 0.45 | 2.06 | 0.75 | 0.94 |
| 3.65 | 1.00 | 1.34 | 0.42 | 1.90 | 0.68 | 0.77 |
| 3.75 | 0.99 | 1.17 | 0.39 | 1.81 | 0.59 | 0.70 |
| 3.85 | 0.95 | 1.04 | 0.41 | 1.76 | 0.51 | 0.67 |
| 3.95 | 0.95 | 0.99 | 0.46 | 1.65 | 0.47 | 0.71 |
| 4.05 | 0.94 | 0.96 | 0.48 | 1.44 | 0.43 | 0.75 |
| 4.15 | 1.01 | 0.86 | 0.55 | 1.37 | 0.41 | 0.85 |
| 4.25 | 1.01 | 0.86 | 0.59 | 1.21 | 0.40 | 0.99 |
| 4.35 | 1.04 | 0.86 | 0.64 | 1.15 | 0.38 | 1.15 |
| 4.45 | 1.08 | 0.83 | 0.72 | 1.01 | 0.45 | 1.29 |
| 4.55 | 1.08 | 0.84 | 0.78 | 1.05 | 0.48 | 1.42 |
| 4.65 | 1.12 | 0.89 | 0.86 | 1.02 | 0.53 | 1.53 |
| 4.75 | 1.12 | 0.93 | 0.90 | 0.96 | 0.61 | 1.64 |
| 4.85 | 1.12 | 0.98 | 0.91 | 0.95 | 0.69 | 1.70 |
| 4.95 | 1.20 | 1.06 | 0.93 | 1.02 | 0.75 | 1.66 |
| 5.05 | 1.17 | 1.09 | 0.97 | 0.96 | 0.83 | 1.69 |
| 5.15 | 1.16 | 1.16 | 0.97 | 1.04 | 0.90 | 1.67 |
| 5.25 | 1.21 | 1.17 | 0.98 | 1.13 | 0.94 | 1.59 |
| 5.35 | 1.16 | 1.23 | 0.96 | 1.22 | 0.96 | 1.53 |
| 5.45 | 1.24 | 1.25 | 0.94 | 1.24 | 0.99 | 1.48 |
| 5.55 | 1.18 | 1.16 | 0.93 | 1.24 | 0.95 | 1.39 |
| 5.65 | 1.15 | 1.18 | 0.90 | 1.24 | 0.96 | 1.30 |
| 5.75 | 1.15 | 1.16 | 0.87 | 1.34 | 0.96 | 1.25 |
| 5.85 | 1.11 | 1.18 | 0.86 | 1.28 | 0.92 | 1.15 |
| 5.95 | 1.07 | 1.18 | 0.81 | 1.27 | 0.90 | 1.07 |

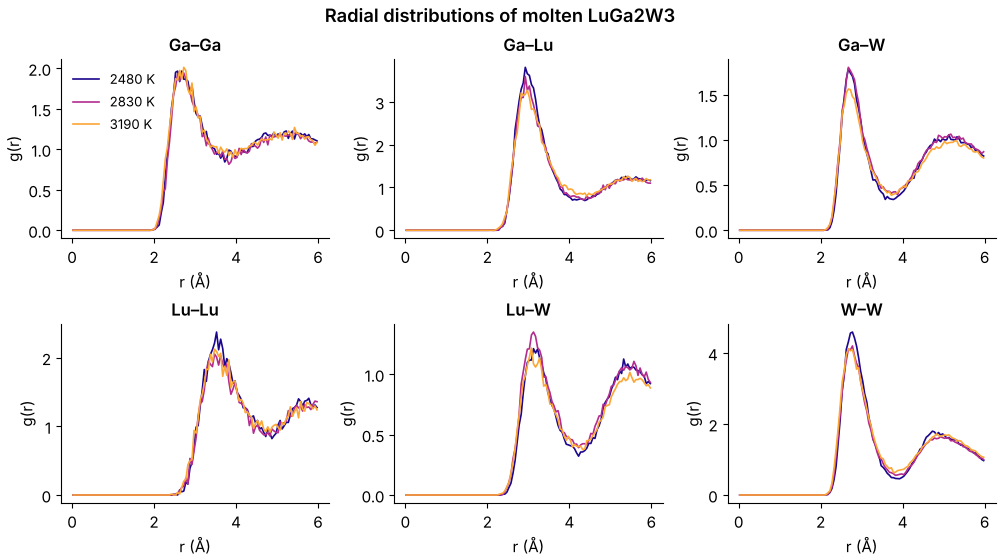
The radial distribution of each pair of elements in molten LuGa2W3, at 2480, 2830 and 3190 K.

The number of neighbours is the integral of 4πr²ρ g(r) out to the minimum after the first peak, on the finer steps. A peak under 0.8 doesn't count, and a pair is left out unless g(r), smoothed, then falls to under 1 and under 0.6 of the peak within the range gathered.

| T (K) | Pair | Peak (Å) | Height | Minimum (Å) | Of the second round the first | Of the first round the second |
| --- | --- | --- | --- | --- | --- | --- |
| 2480 | Ga–Ga | 2.68 | 2.0 | 3.75 | 3.75 | 3.75 |
| 2830 | Ga–Ga | 2.68 | 1.9 | 3.85 | 3.85 | 3.85 |
| 3190 | Ga–Ga | 2.73 | 2.0 | 3.95 | 4.26 | 4.26 |
| 2480 | Ga–Lu | 2.93 | 3.8 | 4.40 | 3.82 | 7.65 |
| 2830 | Ga–Lu | 2.93 | 3.6 | 4.35 | 3.57 | 7.13 |
| 3190 | Ga–Lu | 2.98 | 3.3 | 4.45 | 3.75 | 7.50 |
| 2480 | Ga–W | 2.68 | 1.8 | 3.75 | 3.46 | 2.31 |
| 2830 | Ga–W | 2.68 | 1.8 | 3.80 | 3.72 | 2.48 |
| 3190 | Ga–W | 2.68 | 1.6 | 3.80 | 3.40 | 2.27 |
| 2480 | Lu–Lu | 3.53 | 2.4 | 4.90 | 4.47 | 4.47 |
| 2830 | Lu–Lu | 3.48 | 2.1 | 4.75 | 3.82 | 3.82 |
| 3190 | Lu–Lu | 3.48 | 2.1 | 4.80 | 4.03 | 4.03 |
| 2480 | Lu–W | 3.12 | 1.2 | 4.25 | 4.19 | 1.40 |
| 2830 | Lu–W | 3.12 | 1.3 | 4.25 | 4.54 | 1.51 |
| 3190 | Lu–W | 3.08 | 1.2 | 4.35 | 4.35 | 1.45 |
| 2480 | W–W | 2.78 | 4.6 | 3.90 | 9.15 | 9.15 |
| 2830 | W–W | 2.78 | 4.2 | 3.90 | 8.71 | 8.71 |
| 3190 | W–W | 2.68 | 4.1 | 3.85 | 8.82 | 8.82 |

## Diffusion

The mean squared displacement of Ga, in Å²:

| Time (ps) | 2480 K | 2830 K | 3190 K |
| --- | --- | --- | --- |
| 0.1 | 0.52 | 0.60 | 0.68 |
| 0.2 | 0.99 | 1.20 | 1.41 |
| 0.3 | 1.39 | 1.73 | 2.08 |
| 0.4 | 1.75 | 2.22 | 2.71 |
| 0.7 | 2.74 | 3.62 | 4.57 |
| 1.2 | 4.27 | 5.89 | 7.60 |
| 1.9 | 6.37 | 9.05 | 11.85 |
| 3.1 | 9.81 | 14.34 | 19.05 |
| 5.0 | 15.11 | 22.51 | 30.22 |
| 7.5 | 22.32 | 33.34 | 43.79 |
| 10.0 | 29.21 | 43.47 | 57.18 |
| 12.5 | 36.09 | 53.33 | 70.21 |
| 15.0 | 43.27 | 64.21 | 83.30 |
| 17.5 | 50.21 | 73.64 | 96.79 |
| 20.0 | 56.93 | 83.90 | 108.71 |

The mean squared displacement of Lu, in Å²:

| Time (ps) | 2480 K | 2830 K | 3190 K |
| --- | --- | --- | --- |
| 0.1 | 0.28 | 0.32 | 0.35 |
| 0.2 | 0.70 | 0.80 | 0.92 |
| 0.3 | 0.99 | 1.16 | 1.40 |
| 0.4 | 1.21 | 1.46 | 1.82 |
| 0.7 | 1.79 | 2.35 | 3.03 |
| 1.2 | 2.67 | 3.73 | 5.00 |
| 1.9 | 3.85 | 5.59 | 7.69 |
| 3.1 | 5.79 | 8.70 | 12.09 |
| 5.0 | 8.88 | 13.52 | 18.62 |
| 7.5 | 13.10 | 19.86 | 26.84 |
| 10.0 | 17.40 | 26.24 | 34.44 |
| 12.5 | 21.17 | 32.19 | 41.94 |
| 15.0 | 26.27 | 38.28 | 50.59 |
| 17.5 | 30.44 | 44.76 | 58.76 |
| 20.0 | 34.81 | 51.74 | 66.33 |

The mean squared displacement of W, in Å²:

| Time (ps) | 2480 K | 2830 K | 3190 K |
| --- | --- | --- | --- |
| 0.1 | 0.23 | 0.26 | 0.29 |
| 0.2 | 0.43 | 0.53 | 0.61 |
| 0.3 | 0.54 | 0.72 | 0.85 |
| 0.4 | 0.63 | 0.89 | 1.06 |
| 0.7 | 0.89 | 1.38 | 1.70 |
| 1.2 | 1.25 | 2.12 | 2.71 |
| 1.9 | 1.74 | 3.11 | 4.07 |
| 3.1 | 2.54 | 4.82 | 6.40 |
| 5.0 | 3.82 | 7.41 | 9.92 |
| 7.5 | 5.47 | 10.78 | 14.52 |
| 10.0 | 7.08 | 13.89 | 18.70 |
| 12.5 | 8.57 | 16.92 | 22.99 |
| 15.0 | 10.10 | 20.14 | 27.56 |
| 17.5 | 11.70 | 22.82 | 31.38 |
| 20.0 | 13.05 | 25.47 | 35.51 |

D is a sixth of the slope between a tenth and four tenths of the run, with an error from resampling the atoms. The table has it in 10⁻⁵ cm²/s, which is a tenth of an Å²/ps.

| Element | 2480 K | 2830 K | 3190 K |
| --- | --- | --- | --- |
| Ga | 4.64 ± 0.41 | 6.78 ± 0.69 | 8.73 ± 0.72 |
| Lu | 2.88 ± 0.36 | 4.19 ± 0.38 | 5.30 ± 0.64 |
| W | 1.02 ± 0.09 | 2.01 ± 0.13 | 2.83 ± 0.19 |

## Viscosity

The viscosity is V/kT times the integral of a shear stress's correlation with itself. Five independent shear stresses were followed, each in two halves of the run, and the error is the standard error of those ten. The table has the integral in mPa s against its upper limit.

| Limit (ps) | 2480 K | 2830 K | 3190 K |
| --- | --- | --- | --- |
| 0.2 | 4.79 ± 0.46 | 4.05 ± 0.22 | 3.25 ± 0.16 |
| 0.4 | 6.39 ± 0.79 | 4.82 ± 0.39 | 3.43 ± 0.22 |
| 0.6 | 7.36 ± 1.18 | 5.17 ± 0.64 | 3.52 ± 0.26 |
| 0.8 | 8.20 ± 1.57 | 5.27 ± 0.85 | 3.44 ± 0.31 |
| 1.0 | 9.00 ± 1.91 | 5.42 ± 0.95 | 3.29 ± 0.35 |
| 1.2 | 9.70 ± 2.21 | 5.58 ± 0.99 | 3.51 ± 0.44 |
| 1.4 | 10.36 ± 2.37 | 5.78 ± 1.04 | 3.59 ± 0.47 |
| 1.6 | 11.05 ± 2.57 | 5.87 ± 1.08 | 3.46 ± 0.41 |
| 1.8 | 11.48 ± 2.81 | 6.30 ± 1.20 | 3.39 ± 0.47 |
| 2.0 | 11.75 ± 3.05 | 6.55 ± 1.36 | 3.49 ± 0.59 |
| 2.2 | 11.88 ± 3.32 | 6.75 ± 1.57 | 3.49 ± 0.70 |
| 2.4 | 12.06 ± 3.53 | 7.02 ± 1.79 | 3.54 ± 0.71 |
| 2.6 | 12.18 ± 3.71 | 7.31 ± 1.96 | 3.27 ± 0.69 |
| 2.8 | 12.33 ± 3.86 | 7.41 ± 2.11 | 3.02 ± 0.67 |
| 3.0 | 12.62 ± 3.96 | 7.66 ± 2.22 | 2.96 ± 0.68 |
| 3.2 | 12.80 ± 3.99 | 7.72 ± 2.36 | 2.99 ± 0.75 |
| 3.4 | 12.76 ± 4.01 | 7.78 ± 2.42 | 2.92 ± 0.86 |
| 3.6 | 12.70 ± 4.16 | 7.65 ± 2.49 | 2.91 ± 0.93 |
| 3.8 | 12.77 ± 4.41 | 7.70 ± 2.59 | 3.20 ± 0.93 |
| 4.0 | 12.47 ± 4.68 | 7.87 ± 2.60 | 3.50 ± 1.01 |

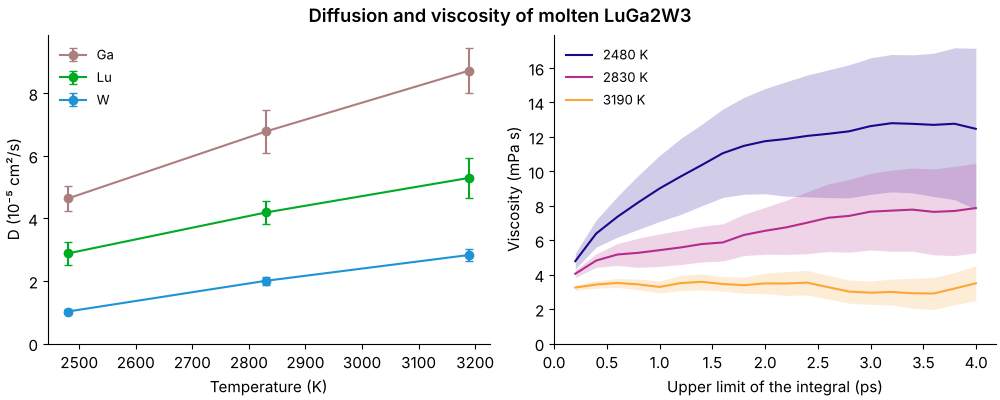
Each element's diffusion coefficient in molten LuGa2W3 against temperature (left), and the Green–Kubo integral of its shear stress with its standard error (right). Its noise grows with the limit, so a viscosity is read from the first stretch that rises by under 15%, if there is one, and leaves out any later drift.

Noise grows with the limit, so the value taken is the mean over the first stretch, from 0.6, 1, 1.4 or 2 ps to twice that, in which the integral rises by under 15%. Half that stretch's change is added to its error in quadrature. Failing such a stretch the last is used, and gives only a lower limit if the rise is larger than the error. At 2480 K it is 12.39 ± 3.90 mPa s, from 2 to 4 ps. At 2830 K it is 5.36 ± 0.88 mPa s, from 0.6 to 1.2 ps. At 3190 K it is 3.44 ± 0.34 mPa s, from 0.6 to 1.2 ps.
